# Charges and bonding: PoPtO3, polymorph S1

The nominal charges in PoPtO3 are Po +2, Pt +4 and O -2.

It is one ordered structure, in space group Pnma.

Bader's analysis divides space at the surfaces across which the electron density has no gradient, so that each nucleus has a basin. The basins were found in the density of all electrons, rebuilt from the projector-augmented waves, with the weights of Yu and Trinkle in critic2. The smooth valence density was then added up in them, since a grid can't resolve the cusps at the nuclei.

The cell has 20 atoms, and these vectors in Å, which fix the axes x, y and z and all fractional coordinates: a₁ = (4.5878, 0.0000, 0.0015); a₂ = (0.0000, 6.3352, 0.0000); a₃ = (-0.0028, 0.0000, 9.8902). The density is that of r²SCAN+rVV10 in VASP at 600 eV, on a 5×4×3 mesh of k-points, and is tabulated on a grid of 72×96×144 points.

```
       N       E                     dE             d eps       ncg     rms          rms(c)
DAV:   1    -0.525952468210E+03   -0.52595E+03   -0.60737E+00  9824   0.182E+01    0.155E+01
DAV:   2    -0.525771331474E+03    0.18114E+00   -0.79482E-01 10196   0.691E+00    0.545E+00
DAV:   3    -0.525781343724E+03   -0.10012E-01   -0.13171E-01 10864   0.265E+00    0.248E+00
DAV:   4    -0.525782233467E+03   -0.88974E-03   -0.11324E-02 10760   0.101E+00    0.339E-01
DAV:   5    -0.525782455227E+03   -0.22176E-03   -0.16041E-03 10992   0.257E-01    0.189E-01
DAV:   6    -0.525782469441E+03   -0.14214E-04   -0.25171E-04  9328   0.142E-01    0.650E-02
DAV:   7    -0.525782479125E+03   -0.96837E-05   -0.60188E-05  7800   0.742E-02    0.448E-02
DAV:   8    -0.525782474527E+03    0.45983E-05   -0.80827E-06  4352   0.279E-02
   1 F= -.52578247E+03 E0= -.52578247E+03  d E =-.736289-111
```

This is critic2's table, with the atoms in order of atomic number. Volumes are in bohr³, each of 0.14818 Å³. The last column has the valence electrons in each basin, and the columns cp, ncp and mult, which label the sites, aren't used. Nor are Pop and Lap, the sums of the whole density and its Laplacian, which the cusps spoil.

```
* Integrated atomic properties
# Integrable properties 1 to 4
# Id   cp   ncp   Name  Z   mult     Volume            Pop             Lap          electrons
  1    1    1      O    8   --   7.78263234E+01  8.96751132E+00 -4.03556972E+00  6.95031363E+00
  2    2    1      O    8   --   7.78330081E+01  8.96755302E+00 -5.45096463E+00  6.95017086E+00
  3    3    1      O    8   --   7.78241951E+01  8.96770197E+00 -4.01702071E+00  6.95019211E+00
  4    4    1      O    8   --   7.78380710E+01  8.96713863E+00 -5.38739585E+00  6.95029373E+00
  5    5    2      O    8   --   8.54178182E+01  9.17031296E+00 -6.07525484E+00  7.10065278E+00
  6    6    2      O    8   --   8.53959429E+01  9.16580071E+00 -8.74120316E+00  7.10062114E+00
  7    7    2      O    8   --   8.54258436E+01  9.16691076E+00 -7.34627937E+00  7.10037326E+00
  8    8    2      O    8   --   8.54224134E+01  9.16487185E+00 -1.05392277E+01  7.10049885E+00
  9    9    2      O    8   --   8.54258436E+01  9.16691076E+00 -7.34627943E+00  7.10037326E+00
  10   10   2      O    8   --   8.54224134E+01  9.16487185E+00 -1.05392278E+01  7.10049885E+00
  11   11   2      O    8   --   8.54178182E+01  9.17031296E+00 -6.07525479E+00  7.10065278E+00
  12   12   2      O    8   --   8.53959429E+01  9.16580071E+00 -8.74120314E+00  7.10062114E+00
  13   13   3      Pt   78  --   1.19313754E+02  2.13788796E+03  3.17384698E+01  1.71436734E+01
  14   14   3      Pt   78  --   1.19281381E+02  1.59837432E+03  2.06298524E+01  1.71436111E+01
  15   15   3      Pt   78  --   1.19313754E+02  2.13788796E+03  3.17384698E+01  1.71436734E+01
  16   16   3      Pt   78  --   1.19281381E+02  1.59837432E+03  2.06298523E+01  1.71436111E+01
  17   17   4      Po   84  --   1.16997650E+02  7.79593175E+01 -5.80338008E+00  1.57051108E+01
  18   18   4      Po   84  --   1.17011249E+02  7.74546513E+01 -6.14969702E+00  1.57050922E+01
  19   19   4      Po   84  --   1.17012605E+02  7.77649631E+01 -4.16062079E+00  1.57048514E+01
  20   20   4      Po   84  --   1.17020459E+02  7.74013845E+01 -4.32806537E+00  1.57051179E+01
------------------------------------------------------------------------------------------------
  Sum                            1.93987787E+03  7.89231058E+03 -3.03203676E-08  2.16000004E+02
```

critic2 took 2.4 s, reading the grids included, with 16 threads (Intel(R) Xeon(R) Processor @ 2.80GHz).

The basins hold 216.000 of the cell's 216 valence electrons, and fill 287.46 of its 287.46 Å³. An atom's charge is the valence count that the calculation gives it, less the electrons N in its basin. Its radius is that of a sphere of the basin's volume.

| Site | Atoms | Fractional position | Valence | N | Charge (e) | Volume (Å³) | Radius (Å) |
| --- | --- | --- | --- | --- | --- | --- | --- |
| Po | 4 | 0.920 0.000 0.295 | 18 | 15.705 | +2.295 | 17.34 | 1.61 |
| Pt | 4 | 0.000 0.750 0.000 | 18 | 17.144 | +0.856 | 17.68 | 1.62 |
| O1 | 4 | 0.348 0.000 0.602 | 6 | 6.950 | -0.950 | 11.53 | 1.40 |
| O2 | 8 | 0.763 0.740 0.661 | 6 | 7.101 | -1.101 | 12.66 | 1.45 |

For an error bar the charges were found again in r²SCAN with lighter settings: 500 eV, a 3×2×1 mesh, a grid of 54×80×120 points and no rVV10.

```
* Integrated atomic properties
# Integrable properties 1 to 4
# Id   cp   ncp   Name  Z   mult     Volume            Pop             Lap          electrons
  1    1    1      O    8   --   7.80614046E+01  9.05475052E+00 -1.36316170E+01  6.95404037E+00
  2    2    1      O    8   --   7.80683720E+01  9.05626817E+00 -1.84619769E+01  6.95391274E+00
  3    3    1      O    8   --   7.80600850E+01  9.05758379E+00 -1.35728508E+01  6.95395518E+00
  4    4    1      O    8   --   7.80739284E+01  9.06035021E+00 -1.82389605E+01  6.95405430E+00
  5    5    2      O    8   --   8.51007678E+01  9.08055625E+00  2.88260186E+01  7.10179778E+00
  6    6    2      O    8   --   8.50799334E+01  9.07823775E+00  3.81941104E+01  7.10178896E+00
  7    7    2      O    8   --   8.51085597E+01  9.07759612E+00  2.99497052E+01  7.10151111E+00
  8    8    2      O    8   --   8.51058494E+01  9.07679293E+00  4.01093366E+01  7.10164934E+00
  9    9    2      O    8   --   8.51085597E+01  9.07759612E+00  2.99496886E+01  7.10151111E+00
  10   10   2      O    8   --   8.51058494E+01  9.07679293E+00  4.01093395E+01  7.10164934E+00
  11   11   2      O    8   --   8.51007678E+01  9.08055625E+00  2.88260311E+01  7.10179778E+00
  12   12   2      O    8   --   8.50799334E+01  9.07823775E+00  3.81941150E+01  7.10178896E+00
  13   13   3      Pt   78  --   1.19804427E+02  4.04045685E+03 -4.75808456E+01  1.71446938E+01
  14   14   3      Pt   78  --   1.19772707E+02  3.00458994E+03 -4.11238145E+01  1.71446427E+01
  15   15   3      Pt   78  --   1.19804427E+02  4.04045685E+03 -4.75808455E+01  1.71446938E+01
  16   16   3      Pt   78  --   1.19772707E+02  3.00458994E+03 -4.11237925E+01  1.71446427E+01
  17   17   4      Po   84  --   1.16903579E+02  7.58332428E+01 -9.38045995E+00  1.56980281E+01
  18   18   4      Po   84  --   1.16918623E+02  7.60006111E+01 -9.98136794E+00  1.56980099E+01
  19   19   4      Po   84  --   1.16920123E+02  7.61776481E+01 -6.58517733E+00  1.56978061E+01
  20   20   4      Po   84  --   1.16927263E+02  7.60664915E+01 -6.89663649E+00  1.56980148E+01
------------------------------------------------------------------------------------------------
  Sum                            1.93987787E+03  1.45030269E+04 -2.87980066E-08  2.15999989E+02
```

critic2 took 1.2 s, reading the grids included, with 16 threads (Intel(R) Xeon(R) Processor @ 2.80GHz).

Then they were found with those settings in the hybrid HSE06.

```
       N       E                     dE             d eps       ncg     rms          rms(c)
DAV:   1    -0.135666712778E+03   -0.13567E+03   -0.27274E+00  1296   0.933E+00    0.490E+00
DAV:   2    -0.135727497537E+03   -0.60785E-01   -0.30545E-01  1848   0.346E+00    0.353E+00
DAV:   3    -0.135724325624E+03    0.31719E-02   -0.11422E-02  1392   0.654E-01    0.289E+00
DAV:   4    -0.135721056217E+03    0.32694E-02   -0.16984E-03   796   0.353E-01    0.217E+00
DAV:   5    -0.135719305669E+03    0.17505E-02   -0.13918E-03   736   0.306E-01    0.164E+00
DAV:   6    -0.135718456331E+03    0.84934E-03   -0.11359E-03   612   0.326E-01    0.124E+00
DAV:   7    -0.135718066063E+03    0.39027E-03   -0.96132E-04   576   0.279E-01    0.921E-01
DAV:   8    -0.135717895753E+03    0.17031E-03   -0.68834E-04   524   0.296E-01    0.693E-01
DAV:   9    -0.135717836005E+03    0.59748E-04   -0.58754E-04   520   0.241E-01    0.520E-01
DAV:  10    -0.135717828302E+03    0.77037E-05   -0.46809E-04   508   0.245E-01    0.392E-01
DAV:  11    -0.135717841382E+03   -0.13080E-04   -0.37137E-04   508   0.198E-01    0.295E-01
DAV:  12    -0.135717861061E+03   -0.19680E-04   -0.28329E-04   508   0.189E-01    0.223E-01
DAV:  13    -0.135717880255E+03   -0.19194E-04   -0.21553E-04   508   0.154E-01    0.168E-01
DAV:  14    -0.135717896742E+03   -0.16487E-04   -0.16075E-04   508   0.142E-01
   1 F= -.13571790E+03 E0= -.13571790E+03  d E =-.224352E-68
```

```
* Integrated atomic properties
# Integrable properties 1 to 4
# Id   cp   ncp   Name  Z   mult     Volume            Pop             Lap          electrons
  1    1    1      O    8   --   7.85929318E+01  9.08201286E+00 -1.20994693E+01  6.98094711E+00
  2    2    1      O    8   --   7.86000766E+01  9.08352116E+00 -1.63909650E+01  6.98083534E+00
  3    3    1      O    8   --   7.85914603E+01  9.08477789E+00 -1.20494942E+01  6.98084763E+00
  4    4    1      O    8   --   7.86053926E+01  9.08756377E+00 -1.61912418E+01  6.98095475E+00
  5    5    2      O    8   --   8.56357458E+01  9.10450651E+00  2.83697354E+01  7.12550987E+00
  6    6    2      O    8   --   8.56142520E+01  9.10213403E+00  3.75679130E+01  7.12547355E+00
  7    7    2      O    8   --   8.56439918E+01  9.10156404E+00  2.95258153E+01  7.12525306E+00
  8    8    2      O    8   --   8.56410299E+01  9.10073664E+00  3.97029433E+01  7.12536925E+00
  9    9    2      O    8   --   8.56439921E+01  9.10156404E+00  2.95256488E+01  7.12525305E+00
  10   10   2      O    8   --   8.56410305E+01  9.10073660E+00  3.97034259E+01  7.12536927E+00
  11   11   2      O    8   --   8.56357459E+01  9.10450649E+00  2.83695592E+01  7.12550987E+00
  12   12   2      O    8   --   8.56142536E+01  9.10213414E+00  3.75683359E+01  7.12547362E+00
  13   13   3      Pt   78  --   1.19481075E+02  4.04043725E+03 -4.74416353E+01  1.71311891E+01
  14   14   3      Pt   78  --   1.19449866E+02  3.00457197E+03 -4.17242989E+01  1.71311539E+01
  15   15   3      Pt   78  --   1.19481071E+02  4.04043725E+03 -4.74416561E+01  1.71311892E+01
  16   16   3      Pt   78  --   1.19449864E+02  3.00457197E+03 -4.17243114E+01  1.71311539E+01
  17   17   4      Po   84  --   1.15624924E+02  7.57718976E+01 -1.00394286E+01  1.56371568E+01
  18   18   4      Po   84  --   1.15640014E+02  7.59392862E+01 -1.06570317E+01  1.56371687E+01
  19   19   4      Po   84  --   1.15642133E+02  7.61163445E+01 -7.12570824E+00  1.56369866E+01
  20   20   4      Po   84  --   1.15649016E+02  7.60051895E+01 -7.44813639E+00  1.56371941E+01
------------------------------------------------------------------------------------------------
  Sum                            1.93987787E+03  1.45030069E+04 -2.54650487E-08  2.15999989E+02
```

The error bar is the root of the sum of the squares of the two changes in each element's mean. It covers the settings and the choice between these two functionals, and not the choice of how to divide space.

| Element | First run (e) | Lighter settings (e) | HSE06 (e) | ± |
| --- | --- | --- | --- | --- |
| Po | +2.295 | +2.302 | +2.363 | 0.061 |
| Pt | +0.856 | +0.855 | +0.869 | 0.013 |
| O | -1.050 | -1.052 | -1.077 | 0.025 |

Hirshfeld's rule divides space otherwise. It shares the density at each point among the atoms in proportion to their free, neutral densities, and usually gives smaller charges. Here it was applied to the smooth valence density of the first run.

```
* Integrated atomic properties
# Integrable properties 1 to 4
# Id   cp   ncp   Name  Z   mult     Volume            Pop             Lap          electrons
  1    1    1      O    8   --   5.72862208E+01  8.30108383E+00 -1.78464577E+00  6.27748833E+00
  2    2    1      O    8   --   5.72926575E+01  8.30132327E+00 -1.77440106E+00  6.27754500E+00
  3    3    1      O    8   --   5.72861115E+01  8.30135918E+00 -1.78515771E+00  6.27745023E+00
  4    4    1      O    8   --   5.72924546E+01  8.30079541E+00 -1.77632475E+00  6.27755390E+00
  5    5    2      O    8   --   5.70052173E+01  8.39784955E+00 -2.16374471E+00  6.32261748E+00
  6    6    2      O    8   --   5.69921560E+01  8.39321948E+00 -2.15949915E+00  6.32246387E+00
  7    7    2      O    8   --   5.70171216E+01  8.39484032E+00 -2.16043778E+00  6.32273511E+00
  8    8    2      O    8   --   5.70116980E+01  8.39258394E+00 -2.15716936E+00  6.32264111E+00
  9    9    2      O    8   --   5.70171216E+01  8.39484032E+00 -2.16043778E+00  6.32273511E+00
  10   10   2      O    8   --   5.70116980E+01  8.39258394E+00 -2.15716936E+00  6.32264111E+00
  11   11   2      O    8   --   5.70052173E+01  8.39784955E+00 -2.16374471E+00  6.32261748E+00
  12   12   2      O    8   --   5.69921560E+01  8.39321948E+00 -2.15949915E+00  6.32246387E+00
  13   13   3      Pt   78  --   1.34369642E+02  2.13852390E+03  1.41413718E+00  1.77896901E+01
  14   14   3      Pt   78  --   1.34342462E+02  1.59901026E+03  1.44145430E+00  1.77896343E+01
  15   15   3      Pt   78  --   1.34369642E+02  2.13852390E+03  1.41413718E+00  1.77896901E+01
  16   16   3      Pt   78  --   1.34342462E+02  1.59901026E+03  1.44145429E+00  1.77896343E+01
  17   17   4      Po   84  --   1.79290957E+02  7.95343567E+01  4.67124695E+00  1.72876059E+01
  18   18   4      Po   84  --   1.79316632E+02  7.90296949E+01  4.67112384E+00  1.72875954E+01
  19   19   4      Po   84  --   1.79317383E+02  7.93402534E+01  4.67444634E+00  1.72876056E+01
  20   20   4      Po   84  --   1.79318857E+02  7.89764014E+01  4.67423113E+00  1.72875953E+01
------------------------------------------------------------------------------------------------
  Sum                            1.93987787E+03  7.89231058E+03 -7.89699577E-08  2.16000004E+02
```

critic2 took 6.7 s, reading the grids included, with 16 threads (Intel(R) Xeon(R) Processor @ 2.80GHz).

| Element | Valence | Mean N | Hirshfeld charge (e) | Bader charge (e) |
| --- | --- | --- | --- | --- |
| Po | 18 | 17.288 | +0.712 | +2.295 |
| Pt | 18 | 17.790 | +0.210 | +0.856 |
| O | 6 | 6.308 | -0.308 | -1.050 |

The nominal charges are oxidation states that were assumed with the composition, and not calculated, so they need not be this structure's. Against them the mean Bader charges are Po +2.29 for +2 (115%), Pt +0.86 for +4 (21%) and O -1.05 for -2 (53%).

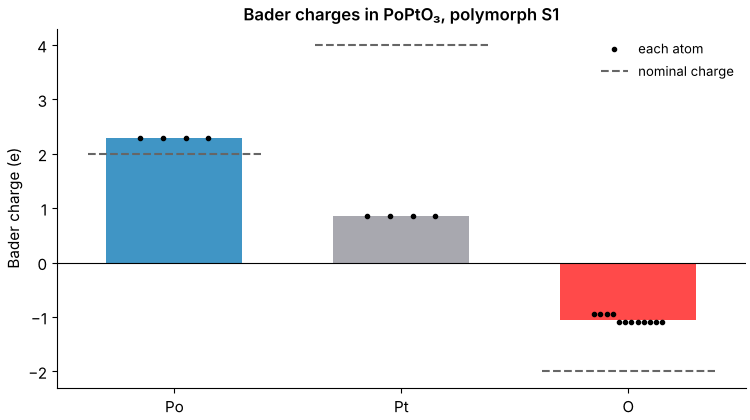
The Bader charge of each atom (dots) and each element's mean (bars), with the assumed nominal charges (dashed).

Neighbours are pairs with no third atom in the sphere that they span, and within 1.2 times either atom's nearest distance, with each distance scaled by the two covalent radii. A contact with under a fifth of the density of the densest one between the same elements is left out, as is one whose line dips twice. Along each pair's straight line the density of all electrons was interpolated, and its least value found. That lies close to the bond critical point of an unbent bond. It is low where closed shells touch, and higher where electrons are shared. Its place divides the distance into two radii.

| Pair | Distance (Å) | In the cell | Least density (e/Å³) | First radius (Å) | Second radius (Å) |
| --- | --- | --- | --- | --- | --- |
| Pt–O1 | 2.002 | 8 | 0.864 | 1.04 | 0.96 |
| Pt–O2 | 2.002 | 8 | 0.844 | 1.04 | 0.96 |
| Po–O2 | 2.148 | 6 | 0.690 | 1.14 | 1.01 |
| Po–O2 | 2.149 | 2 | 0.688 | 1.14 | 1.01 |
| Po–O1 | 2.187 | 3 | 0.678 | 1.16 | 1.03 |
| Po–O1 | 2.188 | 1 | 0.678 | 1.16 | 1.03 |
| Po–O2 | 2.270 | 4 | 0.538 | 1.20 | 1.07 |
| Po–O2 | 2.271 | 4 | 0.537 | 1.20 | 1.07 |
| Po–Pt | 3.216 | 6 | 0.185 | 1.61 | 1.61 |
| Po–Pt | 3.217 | 2 | 0.184 | 1.61 | 1.61 |

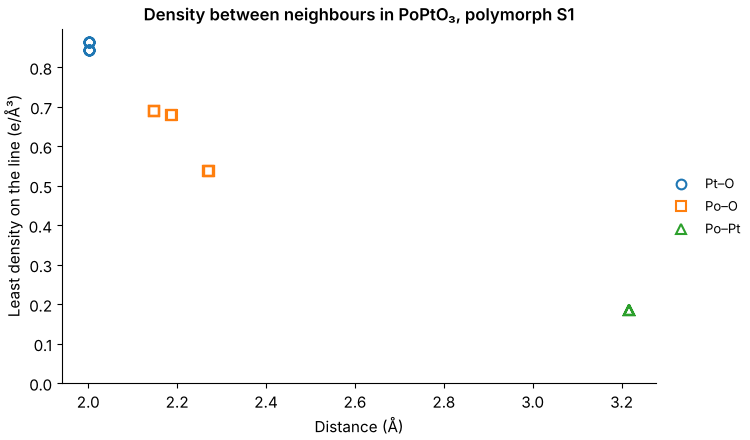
The least electron density on the straight line between each pair of neighbours, against their distance.

This is the density in e/Å³ along the densest contact of each pair of elements, against the share of the way from the first atom to the second.

| Share | Pt–O, 2.00 Å | Po–O, 2.15 Å | Po–Pt, 3.22 Å |
| --- | --- | --- | --- |
| 0.15 | 84 | 53.7 | 16.3 |
| 0.20 | 24.1 | 22.8 | 5.39 |
| 0.25 | 11.2 | 11.4 | 1.94 |
| 0.30 | 5.8 | 5.37 | 0.876 |
| 0.35 | 3.03 | 2.6 | 0.472 |
| 0.40 | 1.68 | 1.4 | 0.288 |
| 0.45 | 1.09 | 0.898 | 0.206 |
| 0.50 | 0.881 | 0.713 | 0.185 |
| 0.55 | 0.89 | 0.702 | 0.215 |
| 0.60 | 1.07 | 0.832 | 0.308 |
| 0.65 | 1.45 | 1.14 | 0.515 |
| 0.70 | 2.09 | 1.69 | 0.983 |
| 0.75 | 3.08 | 2.6 | 2.14 |
| 0.80 | 4.5 | 3.99 | 5.18 |
| 0.85 | 6.3 | 5.82 | 13.2 |

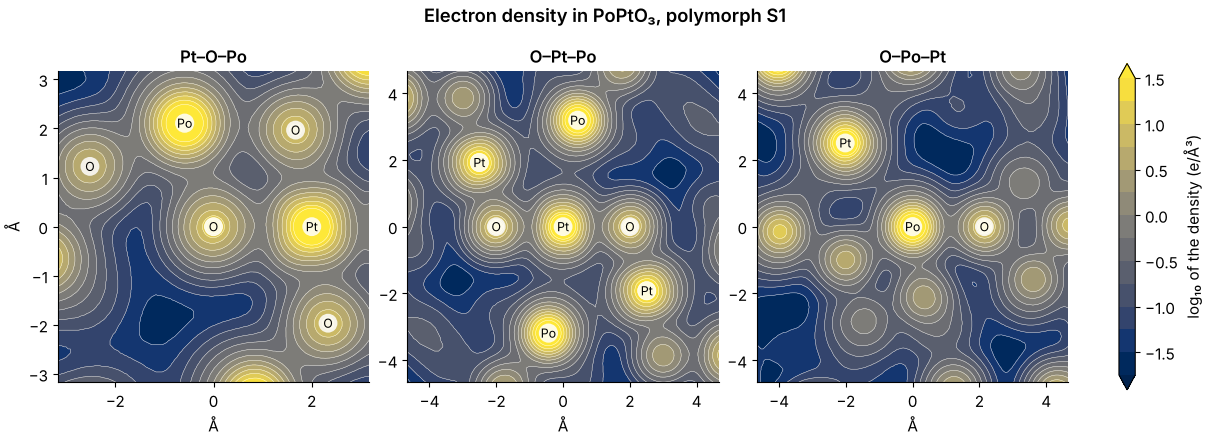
The density of all electrons in planes through Pt–O–Po, O–Pt–Po and O–Po–Pt, with contours a quarter of a decade apart. Atoms within 0.35 Å of a plane are labelled.

The electron localisation function, ELF, is near 1 where electrons pair, 0.5 in a uniform gas, and near 0 between closed shells. It was found from the smooth valence orbitals on a grid of 28×40×60 points, so it is only qualitative near a nucleus, and means nothing inside the cores. These are its values along the same lines.

| Share | Pt–O | Po–O | Po–Pt |
| --- | --- | --- | --- |
| 0.25 | 0.69 | 0.22 | 0.49 |
| 0.30 | 0.54 | 0.23 | 0.58 |
| 0.35 | 0.35 | 0.33 | 0.51 |
| 0.40 | 0.21 | 0.39 | 0.41 |
| 0.45 | 0.15 | 0.35 | 0.28 |
| 0.50 | 0.19 | 0.30 | 0.21 |
| 0.55 | 0.37 | 0.36 | 0.27 |
| 0.60 | 0.63 | 0.54 | 0.34 |
| 0.65 | 0.80 | 0.72 | 0.38 |
| 0.70 | 0.84 | 0.81 | 0.41 |
| 0.75 | 0.82 | 0.82 | 0.46 |

| Pair | Mean ELF where the density is least |
| --- | --- |
| Pt–O | 0.24 |
| Po–O | 0.32 |
| Po–Pt | 0.21 |

Its maxima above 0.6 that lie over 0.45 Å from every nucleus mark bonding pairs, lone pairs, or the closed outer shell of an anion or a cation. One this close to a heavy atom can lie inside its core. In a void with almost no density the function is unreliable. Those over 0.5 Å beyond the nearest atom's covalent radius aren't listed. This is the highest beside each site.

| Nearest site | ELF | Fractional position | Distance (Å) | Next nearest | Its distance (Å) |
| --- | --- | --- | --- | --- | --- |
| O1 | 0.90 | 0.214 0.000 0.617 | 0.63 | Pt | 2.36 |
| O2 | 0.88 | 0.357 0.700 0.850 | 0.59 | Po | 2.23 |
| Po | 0.61 | 0.679 0.000 0.883 | 0.99 | Pt | 2.45 |

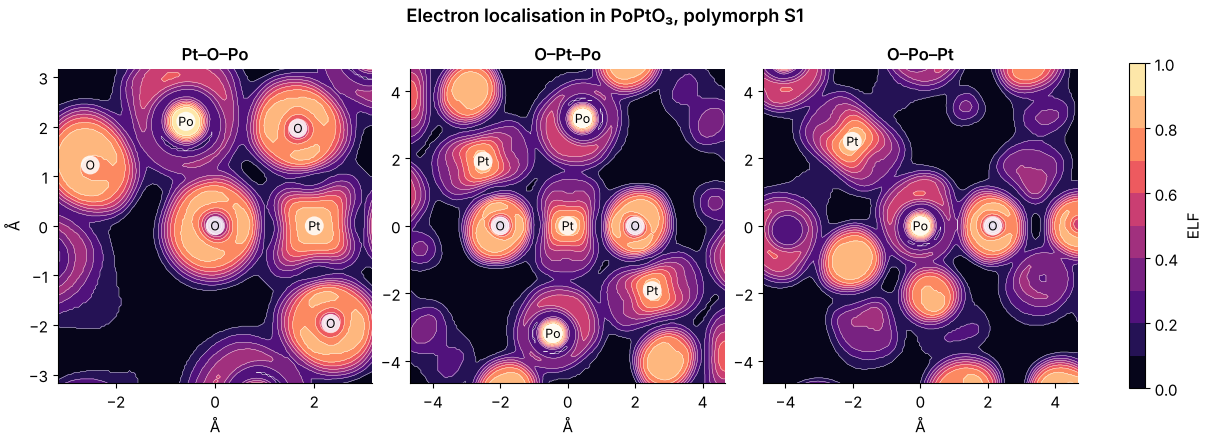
The electron localisation function of the valence electrons in planes through Pt–O–Po, O–Pt–Po and O–Po–Pt. Atoms within 0.35 Å of a plane are labelled, and values inside their cores mean nothing. Any specks or ragged edges where the density is low are numerical noise.

VASP averages an electron's electrostatic energy in the smooth density over a small sphere round each nucleus. Between atoms of one element, a lower energy tends to bind the core electrons more tightly. It isn't a core level, which also feels exchange and correlation, and the true shape of the atom's own shells inside its sphere. So calculated core levels can split by more or less. These are VASP's values in eV, with the atoms in order of atomic number.

```
 average (electrostatic) potential at core
       1-119.7983       2-119.7970       3-119.7989       4-119.7976       5-119.3461
       6-119.3488       7-119.3432       8-119.3453       9-119.3432      10-119.3453
      11-119.3461      12-119.3488      13 -96.2423      14 -96.2427      15 -96.2423
      16 -96.2427      17 -65.0961      18 -65.0960      19 -65.0958      20 -65.0964
```

| Site | Energy at the core (eV) | Below the element's mean (eV) | Madelung potential of the Bader charges (V) | Of the nominal charges (V) |
| --- | --- | --- | --- | --- |
| Po | -65.096 | 0.00 | -21.42 | -23.94 |
| Pt | -96.243 | 0.00 | -11.02 | -36.82 |
| O1 | -119.798 | +0.30 | +9.31 | +23.96 |
| O2 | -119.346 | -0.15 | +12.04 | +20.21 |

The Madelung potentials are Ewald sums over point charges at the other nuclei. A higher one binds electrons more tightly, but it leaves out the atom's own charge and the shapes of its neighbours, so it need not follow small shifts. Their energy, E = ½ Σ qV, is -9.39 eV per atom with the Bader charges and -32.39 with the nominal ones.
